# Core-level photoemission: TiRe6Si2O18, polymorph S1

The nominal charges in TiRe6Si2O18 are Ti +4, Re +4, Si +4 and O -2.

A core electron's binding energy is the cost of taking it out, and has two parts. The first is the depth of its level in the ground state, which follows the electrostatic potential at the atom. The second is the energy that the other electrons gain as they screen the hole. The second's change between crystals can outweigh the first's, so both are calculated. What the hole adds to the depth is E(hole) − E(ground) + the level in that supercell + the images' correction, or in a metal less the Fermi level in place of that correction. Softer PAW files move the zero of all levels, so a supercell's level differs from that in the crystal's own cell.

The depths come from the crystal's own cell, in r²SCAN at a cutoff of 500 eV, on the structure that r²SCAN+rVV10 relaxed. They are repeated in LAK, a meta-GGA of another design, for an error bar. A level includes exchange and correlation, and feels the potential over its own shell, so its shifts differ from shell to shell, and from those of the electrostatic potential at the core. The holes are made one at a time in supercells, in the same functional at 450 eV with the atoms held, and with softer PAW files for the atoms that only screen. They are made on sites that are picked to differ in depth and in neighbours, and each other site takes the screening of the one that is most like it in both.

Every energy with a hole holds a constant of that atom's PAW file, so the sums below aren't binding energies, and only their differences between crystals or sites have meaning. Each crystal's energies are counted from its own valence top, or from its Fermi level if it has no gap. A spectrometer counts from the Fermi level, whose place in a gap depends on the sample, so a measurement would shift all of one insulator's lines together, and their spacings are the safer test. Spin–orbit partners, multiplets and satellites aren't calculated.

Ordering of polymorph S1: S1, P-31m, 27 atoms, standing for orderings with 100% of the polymorph's weight at 300 K. Taken as metals: ReO2.

For reference, ReO2, SiO2 and TiO2 are relaxed in the same way and put through the same calculation. They made up the lowest mixture of competing phases at 0 K in the learned potential of the structure search. DFT may favour another mixture, so a sample that split could hold other phases, with other spectra.

## TiRe6Si2O18, polymorph S1

Within 0.02 Å its space group is P-31m, and its cell of 27 atoms has these vectors in Å, which fix x, y and z: a₁ = (4.6168, 0.0000, 0.0000); a₂ = (-2.3084, 3.9983, 0.0000); a₃ = (0.0000, 0.0000, 13.9254). Each atom's number in VASP's tables for this cell (a supercell has its own), its site and its fractional coordinates are:

```
  1 O1    0.32729 0.32729 0.08667
  2 O2    0.00000 0.69224 0.73576
  3 O3    0.68922 0.00000 0.41214
  4 O3    0.68922 0.68922 0.58786
  5 O2    0.69224 0.69224 0.26424
  6 O1    0.67271 0.67271 0.91333
  7 O2    0.30776 0.30776 0.73576
  8 O3    0.31078 0.31078 0.41214
  9 O1    0.32729 0.00000 0.91333
 10 O3    0.31078 0.00000 0.58786
 11 O2    0.30776 0.00000 0.26424
 12 O3    0.00000 0.68922 0.41214
 13 O1    0.00000 0.67271 0.08667
 14 O2    0.69224 0.00000 0.73576
 15 O1    0.67271 0.00000 0.08667
 16 O3    0.00000 0.31078 0.58786
 17 O1    0.00000 0.32729 0.91333
 18 O2    0.00000 0.30776 0.26424
 19 Si1   0.00000 0.00000 0.33851
 20 Si1   0.00000 0.00000 0.66149
 21 Ti1   0.00000 0.00000 0.00000
 22 Re1   0.66667 0.33333 0.50000
 23 Re2   0.66667 0.33333 0.82319
 24 Re2   0.66667 0.33333 0.17681
 25 Re2   0.33333 0.66667 0.82319
 26 Re1   0.33333 0.66667 0.50000
 27 Re2   0.33333 0.66667 0.17681
```

| Site | Atoms in the cell | Neighbours (within 1.2 times either atom's nearest, as they are or scaled by covalent radii, with no atom but hydrogen between; a cation among anions lists only those) |
| --- | --- | --- |
| O1 | 6 | 1 Ti at 1.93 Å; 2 Re at 2.00 Å |
| O2 | 6 | 1 Si at 1.76 Å; 2 Re at 2.01 Å |
| O3 | 6 | 1 Si at 1.76 Å; 2 Re at 2.01 Å |
| Si1 | 2 | 6 O at 1.76–1.76 Å |
| Ti1 | 1 | 6 O at 1.93 Å |
| Re1 | 2 | 6 O at 2.01 Å |
| Re2 | 4 | 6 O at 2.00–2.01 Å |

The ground state in r²SCAN, on a 6×6×2 mesh, where the highest filled level is at 9.3187 and the lowest empty one at 9.5122 eV. Its core levels, by atom, are:

```
       N       E                     dE             d eps       ncg     rms          rms(c)
DAV:  12    -0.521544204709E+03   -0.14988E-05   -0.17104E-05  4050   0.286E-02
   1 F= -.52154420E+03 E0= -.52154420E+03  d E =-.202482E-07

the core state eigenenergies are
   1-  1s   -510.4899
   2-  1s   -510.4507
   3-  1s   -510.5059
   4-  1s   -510.5059
   5-  1s   -510.4507
   6-  1s   -510.4899
   7-  1s   -510.4507
   8-  1s   -510.5059
   9-  1s   -510.4899
  10-  1s   -510.5059
  11-  1s   -510.4507
  12-  1s   -510.5059
  13-  1s   -510.4899
  14-  1s   -510.4507
  15-  1s   -510.4899
  16-  1s   -510.5059
  17-  1s   -510.4899
  18-  1s   -510.4507
  19-  1s  -1800.0735  2s   -134.1404  2p    -89.8259
  20-  1s  -1800.0735  2s   -134.1404  2p    -89.8259
  21-  1s  -4900.5264  2s   -538.3380  2p   -446.1894
  22-  1s -71820.9403  2s -12482.6555  2p -10900.1389  3s  -2899.0254  3p  -2430.9424
       3d  -1901.7685  4s   -606.3712  4p   -451.9088  4d   -257.6874  4f    -41.3236
  23-  1s -71820.8982  2s -12482.6166  2p -10900.0998  3s  -2898.9891  3p  -2430.9062
       3d  -1901.7320  4s   -606.3412  4p   -451.8796  4d   -257.6591  4f    -41.2973
  24-  1s -71820.8982  2s -12482.6166  2p -10900.0998  3s  -2898.9891  3p  -2430.9062
       3d  -1901.7320  4s   -606.3412  4p   -451.8796  4d   -257.6591  4f    -41.2973
  25-  1s -71820.8982  2s -12482.6166  2p -10900.0998  3s  -2898.9891  3p  -2430.9062
       3d  -1901.7320  4s   -606.3412  4p   -451.8796  4d   -257.6591  4f    -41.2973
  26-  1s -71820.9403  2s -12482.6555  2p -10900.1389  3s  -2899.0254  3p  -2430.9424
       3d  -1901.7685  4s   -606.3712  4p   -451.9088  4d   -257.6874  4f    -41.3236
  27-  1s -71820.8982  2s -12482.6166  2p -10900.0998  3s  -2898.9891  3p  -2430.9062
       3d  -1901.7320  4s   -606.3412  4p   -451.8796  4d   -257.6591  4f    -41.2973
```

The ground state in LAK, on a 6×6×2 mesh, where the highest filled level is at 9.5559 and the lowest empty one at 9.8101 eV. Its core levels, by atom, are:

```
       N       E                     dE             d eps       ncg     rms          rms(c)
DAV:   5     0.122244809870E+03   -0.70149E-06   -0.87149E-07  2608   0.101E-02
   1 F= 0.12224481E+03 E0= 0.12224481E+03  d E =-.124848E-10

the core state eigenenergies are
   1-  1s   -510.9197
   2-  1s   -510.8852
   3-  1s   -510.9407
   4-  1s   -510.9407
   5-  1s   -510.8852
   6-  1s   -510.9197
   7-  1s   -510.8852
   8-  1s   -510.9407
   9-  1s   -510.9197
  10-  1s   -510.9407
  11-  1s   -510.8852
  12-  1s   -510.9407
  13-  1s   -510.9197
  14-  1s   -510.8852
  15-  1s   -510.9197
  16-  1s   -510.9407
  17-  1s   -510.9197
  18-  1s   -510.8852
  19-  1s  -1802.8311  2s   -136.1115  2p    -91.4340
  20-  1s  -1802.8311  2s   -136.1115  2p    -91.4340
  21-  1s  -4908.6757  2s   -542.1194  2p   -450.3162
  22-  1s -71854.6386  2s -12503.3420  2p -10922.8009  3s  -2908.1957  3p  -2440.6237
       3d  -1912.7519  4s   -610.7744  4p   -456.2737  4d   -262.0260  4f    -44.7718
  23-  1s -71854.6018  2s -12503.3084  2p -10922.7671  3s  -2908.1646  3p  -2440.5926
       3d  -1912.7205  4s   -610.7492  4p   -456.2493  4d   -262.0024  4f    -44.7495
  24-  1s -71854.6018  2s -12503.3084  2p -10922.7671  3s  -2908.1646  3p  -2440.5926
       3d  -1912.7205  4s   -610.7492  4p   -456.2493  4d   -262.0024  4f    -44.7495
  25-  1s -71854.6018  2s -12503.3084  2p -10922.7671  3s  -2908.1646  3p  -2440.5926
       3d  -1912.7205  4s   -610.7492  4p   -456.2493  4d   -262.0024  4f    -44.7495
  26-  1s -71854.6386  2s -12503.3420  2p -10922.8009  3s  -2908.1957  3p  -2440.6237
       3d  -1912.7519  4s   -610.7744  4p   -456.2737  4d   -262.0260  4f    -44.7718
  27-  1s -71854.6018  2s -12503.3084  2p -10922.7671  3s  -2908.1646  3p  -2440.5926
       3d  -1912.7205  4s   -610.7492  4p   -456.2493  4d   -262.0024  4f    -44.7495
```

A level's depth is the highest filled level less its own energy:

| Site | Shell | Depth in r²SCAN (eV) | Depth in LAK (eV) |
| --- | --- | --- | --- |
| O1 | 1s | 519.809 | 520.476 |
| O2 | 1s | 519.769 | 520.441 |
| O3 | 1s | 519.825 | 520.497 |
| Si1 | 2p | 99.145 | 100.990 |
| Ti1 | 2p | 455.508 | 459.872 |
| Re1 | 4f | 50.642 | 54.328 |
| Re2 | 4f | 50.616 | 54.305 |

Its holes are made in a supercell of 108 atoms, in which a hole's images lie at least 9.2 Å away. The electron leaves the cell, whose charge a uniform background cancels.

The charge's images are screened by the electrons' permittivity, which r²SCAN gives, for independent particles and at zero frequency, as:

```
  frequency dependent      REAL DIELECTRIC FUNCTION (independent particle, no local field effects) density-density
     E(ev)        X           Y           Z          XY          YZ          ZX
  --------------------------------------------------------------------------------------------------------------
    0.000000   31.728254   31.728254    8.584140   -0.000000   -0.000000    0.000000
```

With it, Ewald's sum for a point charge in this supercell gives 0.033 eV, which the images have taken off the hole's energy and is added back.

A hole in O1's 1s shell, on a 3×3×2 mesh. The hole pulls an empty level down to the valence top or below it, and the gap, which is negative if an empty level of one spin lies under a filled one of the other, goes from 0.18 to 0.02 eV. Electrons flow into that level, and the charge may spread. The settings with the hole are below, and then the last cycles without it and with it.

```
ENCUT = 450
LREAL = Auto
NBANDS = 353
ISMEAR = 0
SIGMA = 0.03
METAGGA = R2SCAN
ICORELEVEL = 2
CLNT = 1
CLN = 1
CLL = 0
CLZ = 1
NELECT = 672.0

       N       E                     dE             d eps       ncg     rms          rms(c)
DAV:  10    -0.202924108490E+04   -0.17108E-03   -0.18176E-03  5016   0.145E-01    0.665E-02
DAV:  11    -0.202924118167E+04   -0.96768E-04   -0.10362E-03  4776   0.982E-02
   1 F= -.20292412E+04 E0= -.20292412E+04  d E =-.387818E-06
the core state eigenenergies are
   1-  1s   -513.3338

       N       E                     dE             d eps       ncg     rms          rms(c)
DAV:  14    -0.216190252675E+04   -0.73362E-03   -0.83353E-03 12560   0.333E-01    0.844E-01
DAV:  15    -0.216190252196E+04    0.47922E-05   -0.38379E-04  4576   0.167E-01
   1 F= -.21619025E+04 E0= -.21619015E+04  d E =-.206093E-02
```

VASP's list of core levels for the supercell without the hole has it at -513.3338 eV. So the hole adds (-2161.901) − (-2029.241) + (-513.334) + 0.033 = -645.961 eV to the level's depth.

A hole in O2's 1s shell, on a 3×3×2 mesh. The settings with the hole are below, and then the last cycles without it and with it.

```
ENCUT = 450
LREAL = Auto
NBANDS = 353
ISMEAR = 0
SIGMA = 0.03
METAGGA = R2SCAN
ICORELEVEL = 2
CLNT = 1
CLN = 1
CLL = 0
CLZ = 1
NELECT = 672.0

       N       E                     dE             d eps       ncg     rms          rms(c)
DAV:  11    -0.202923830554E+04   -0.69952E-04   -0.11141E-03  4776   0.152E-01    0.128E-01
DAV:  12    -0.202923836380E+04   -0.58260E-04   -0.70347E-04  4704   0.107E-01
   1 F= -.20292384E+04 E0= -.20292384E+04  d E =-.382520E-06
the core state eigenenergies are
   1-  1s   -513.2736

       N       E                     dE             d eps       ncg     rms          rms(c)
DAV:  14    -0.216165355080E+04   -0.20052E-03   -0.29502E-03  9216   0.186E-01    0.312E-01
DAV:  15    -0.216165344693E+04    0.10388E-03   -0.29138E-04  4544   0.157E-01
   1 F= -.21616534E+04 E0= -.21616533E+04  d E =-.214244E-03
```

VASP's list of core levels for the supercell without the hole has it at -513.2736 eV. So the hole adds (-2161.653) − (-2029.238) + (-513.274) + 0.033 = -645.655 eV to the level's depth.

A hole in Si1's 2p shell, on a 3×3×2 mesh. The settings with the hole are below, and then the last cycles without it and with it.

```
ENCUT = 450
LREAL = Auto
NBANDS = 353
ISMEAR = 0
SIGMA = 0.03
METAGGA = R2SCAN
ICORELEVEL = 2
CLNT = 2
CLN = 2
CLL = 1
CLZ = 1
NELECT = 672.0

       N       E                     dE             d eps       ncg     rms          rms(c)
DAV:  14    -0.202925880560E+04   -0.11464E-03   -0.11507E-03  3880   0.101E-01    0.369E-02
DAV:  15    -0.202925889028E+04   -0.84685E-04   -0.84246E-04  3808   0.870E-02
   1 F= -.20292589E+04 E0= -.20292589E+04  d E =-.404874E-06
the core state eigenenergies are
  73-  1s  -1802.7696  2s   -136.8387  2p    -92.5241

       N       E                     dE             d eps       ncg     rms          rms(c)
DAV:  15    -0.205054735515E+04    0.26817E-03   -0.14299E-03  5296   0.149E-01    0.643E-01
DAV:  16    -0.205054738632E+04   -0.31171E-04   -0.75944E-04  4416   0.143E-01
   1 F= -.20505474E+04 E0= -.20505474E+04  d E =-.249674E-07
```

VASP's list of core levels for the supercell without the hole has it at -92.5241 eV. So the hole adds (-2050.547) − (-2029.259) + (-92.524) + 0.033 = -113.779 eV to the level's depth.

A hole in Ti1's 2p shell, on a 3×3×2 mesh. The hole pulls an empty level down to the valence top or below it, and the gap, which is negative if an empty level of one spin lies under a filled one of the other, goes from 0.18 to 0.06 eV. Electrons flow into that level, and the charge may spread. The settings with the hole are below, and then the last cycles without it and with it.

```
ENCUT = 450
LREAL = Auto
NBANDS = 354
ISMEAR = 0
SIGMA = 0.03
NELECT = 674.0
METAGGA = R2SCAN
ICORELEVEL = 2
CLNT = 3
CLN = 2
CLL = 1
CLZ = 1

       N       E                     dE             d eps       ncg     rms          rms(c)
DAV:  16    -0.203164618683E+04   -0.12818E-03   -0.12809E-03  3840   0.133E-01    0.882E-02
DAV:  17    -0.203164627643E+04   -0.89597E-04   -0.94575E-04  3720   0.112E-01
   1 F= -.20316463E+04 E0= -.20316463E+04  d E =-.393006E-06
the core state eigenenergies are
  81-  1s  -4903.1127  2s   -540.9505  2p   -448.7988

       N       E                     dE             d eps       ncg     rms          rms(c)
DAV:  94    -0.227983070380E+04   -0.13744E-03   -0.19470E-04  3536   0.121E-01    0.181E+00
DAV:  95    -0.227983063882E+04    0.64971E-04   -0.99457E-05  3288   0.988E-02
   1 F= -.22798306E+04 E0= -.22798285E+04  d E =-.435779E-02
```

VASP's list of core levels for the supercell without the hole has it at -448.7988 eV. So the hole adds (-2279.828) − (-2031.646) + (-448.799) + 0.033 = -696.948 eV to the level's depth.

A hole in Re2's 4f shell, on a 3×3×2 mesh. The hole pulls an empty level down to the valence top or below it, and the gap, which is negative if an empty level of one spin lies under a filled one of the other, goes from 0.18 to 0.08 eV. Electrons flow into that level, and the charge may spread. The settings with the hole are below, and then the last cycles without it and with it.

```
ENCUT = 450
LREAL = Auto
NBANDS = 357
ISMEAR = 0
SIGMA = 0.03
NELECT = 680.0
METAGGA = R2SCAN
ICORELEVEL = 2
CLNT = 4
CLN = 4
CLL = 3
CLZ = 1

       N       E                     dE             d eps       ncg     rms          rms(c)
DAV:  10    -0.203119935894E+04   -0.18975E-03   -0.20549E-03  6568   0.176E-01    0.192E-01
DAV:  11    -0.203119938951E+04   -0.30574E-04   -0.40426E-04  4432   0.145E-01
   1 F= -.20311994E+04 E0= -.20311994E+04  d E =-.366300E-06
the core state eigenenergies are
  85-  1s -71823.6051  2s -12485.3196  2p -10902.8033  3s  -2901.6849  3p  -2433.6019
       3d  -1904.4286  4s   -609.0256  4p   -454.5628  4d   -260.3409  4f    -43.9756

       N       E                     dE             d eps       ncg     rms          rms(c)
DAV:   4    -0.228109250899E+04   -0.76102E-04   -0.11976E-03  7216   0.135E-01    0.194E+00
DAV:   5    -0.228109251749E+04   -0.85078E-05   -0.13438E-04  4376   0.970E-02
   1 F= -.22810925E+04 E0= -.22810913E+04  d E =-.252750E-02
```

VASP's list of core levels for the supercell without the hole has it at -43.9756 eV. So the hole adds (-2281.091) − (-2031.199) + (-43.976) + 0.033 = -293.834 eV to the level's depth.

| Site | Depth (eV) | Hole taken from | What it adds (eV) | Sum (eV) |
| --- | --- | --- | --- | --- |
| O1 | 519.809 | O1 | -645.961 | -126.152 |
| O2 | 519.769 | O2 | -645.655 | -125.886 |
| O3 | 519.825 | O2 | -645.655 | -125.831 |
| Si1 | 99.145 | Si1 | -113.779 | -14.635 |
| Ti1 | 455.508 | Ti1 | -696.948 | -241.439 |
| Re1 | 50.642 | Re2 | -293.834 | -243.192 |
| Re2 | 50.616 | Re2 | -293.834 | -243.218 |

## ReO2, a competing phase

Within 0.02 Å its space group is Pbcn, and its cell of 12 atoms has these vectors in Å, which fix x, y and z: a₁ = (0.0000, 0.0000, 4.5506); a₂ = (4.8251, 0.0000, 0.0000); a₃ = (0.0000, 5.6289, 0.0000). Each atom's number in VASP's tables for this cell (a supercell has its own), its site and its fractional coordinates are:

```
  1 O1    0.09092 0.23988 0.63972
  2 O1    0.59092 0.26012 0.86028
  3 O1    0.90908 0.73988 0.86028
  4 O1    0.40908 0.76012 0.63972
  5 O1    0.59092 0.23988 0.36028
  6 O1    0.09092 0.26012 0.13972
  7 O1    0.40908 0.73988 0.13972
  8 O1    0.90908 0.76012 0.36028
  9 Re1   0.75000 0.50000 0.60719
 10 Re1   0.25000 0.00000 0.89281
 11 Re1   0.25000 0.50000 0.39281
 12 Re1   0.75000 0.00000 0.10719
```

| Site | Atoms in the cell | Neighbours (within 1.2 times either atom's nearest, as they are or scaled by covalent radii, with no atom but hydrogen between; a cation among anions lists only those) |
| --- | --- | --- |
| O1 | 8 | 3 Re at 1.97–2.01 Å |
| Re1 | 4 | 6 O at 1.97–2.01 Å |

The ground state in r²SCAN, on a 7×7×6 mesh, where the Fermi level is at 9.4246 eV. Its core levels, by atom, are:

```
       N       E                     dE             d eps       ncg     rms          rms(c)
DAV:   9    -0.284207900257E+03    0.15624E-05   -0.66598E-07  6128   0.533E-03
   1 F= -.28420790E+03 E0= -.28419805E+03  d E =-.196946E-01

the core state eigenenergies are
   1-  1s   -511.1190
   2-  1s   -511.1190
   3-  1s   -511.1190
   4-  1s   -511.1190
   5-  1s   -511.1190
   6-  1s   -511.1190
   7-  1s   -511.1190
   8-  1s   -511.1190
   9-  1s -71820.8700  2s -12482.5904  2p -10900.0731  3s  -2898.9718  3p  -2430.8890
       3d  -1901.7134  4s   -606.3384  4p   -451.8783  4d   -257.6592  4f    -41.3020
  10-  1s -71820.8700  2s -12482.5904  2p -10900.0731  3s  -2898.9718  3p  -2430.8890
       3d  -1901.7134  4s   -606.3384  4p   -451.8783  4d   -257.6592  4f    -41.3020
  11-  1s -71820.8700  2s -12482.5904  2p -10900.0731  3s  -2898.9718  3p  -2430.8890
       3d  -1901.7134  4s   -606.3384  4p   -451.8783  4d   -257.6592  4f    -41.3020
  12-  1s -71820.8700  2s -12482.5904  2p -10900.0731  3s  -2898.9718  3p  -2430.8890
       3d  -1901.7134  4s   -606.3384  4p   -451.8783  4d   -257.6592  4f    -41.3020
```

The ground state in LAK, on a 7×7×6 mesh, where the Fermi level is at 9.7330 eV. Its core levels, by atom, are:

```
       N       E                     dE             d eps       ncg     rms          rms(c)
DAV:  10     0.125864658602E+03   -0.19453E-05   -0.21818E-06  6104   0.139E-02
   1 F= 0.12586466E+03 E0= 0.12587428E+03  d E =-.192436E-01

the core state eigenenergies are
   1-  1s   -511.4989
   2-  1s   -511.4989
   3-  1s   -511.4989
   4-  1s   -511.4989
   5-  1s   -511.4989
   6-  1s   -511.4989
   7-  1s   -511.4989
   8-  1s   -511.4989
   9-  1s -71854.5420  2s -12503.2508  2p -10922.7090  3s  -2908.1164  3p  -2440.5444
       3d  -1912.6710  4s   -610.7160  4p   -456.2175  4d   -261.9724  4f    -44.7253
  10-  1s -71854.5420  2s -12503.2508  2p -10922.7090  3s  -2908.1164  3p  -2440.5444
       3d  -1912.6710  4s   -610.7160  4p   -456.2175  4d   -261.9724  4f    -44.7253
  11-  1s -71854.5420  2s -12503.2508  2p -10922.7090  3s  -2908.1164  3p  -2440.5444
       3d  -1912.6710  4s   -610.7160  4p   -456.2175  4d   -261.9724  4f    -44.7253
  12-  1s -71854.5420  2s -12503.2508  2p -10922.7090  3s  -2908.1164  3p  -2440.5444
       3d  -1912.6710  4s   -610.7160  4p   -456.2175  4d   -261.9724  4f    -44.7253
```

A level's depth is the Fermi level less its own energy:

| Site | Shell | Depth in r²SCAN (eV) | Depth in LAK (eV) |
| --- | --- | --- | --- |
| O1 | 1s | 520.544 | 521.232 |
| Re1 | 4f | 50.727 | 54.458 |

Its holes are made in a supercell of 48 atoms, in which a hole's images lie at least 8.7 Å away. It has no gap, so the electron stays in the cell, at the Fermi level.

A hole in O1's 1s shell, on a 5×4×5 mesh. The settings with the hole are below, and then the last cycles without it and with it.

```
ENCUT = 450
LREAL = Auto
NBANDS = 174
ISMEAR = 0
SIGMA = 0.1
METAGGA = R2SCAN
ICORELEVEL = 2
CLNT = 1
CLN = 1
CLL = 0
CLZ = 1
NELECT = 305.0

       N       E                     dE             d eps       ncg     rms          rms(c)
DAV:  11    -0.110533786821E+04    0.89673E-04   -0.28245E-04 14463   0.120E-01    0.603E-01
DAV:  12    -0.110533788444E+04   -0.16235E-04   -0.12585E-04 13437   0.147E-01
   1 F= -.11053379E+04 E0= -.11053006E+04  d E =-.745569E-01
the core state eigenenergies are
   1-  1s   -514.4373

       N       E                     dE             d eps       ncg     rms          rms(c)
DAV:  13    -0.123087605846E+04   -0.49496E-04   -0.30282E-04 16452   0.137E-01    0.120E-01
DAV:  14    -0.123087606565E+04   -0.71903E-05   -0.10674E-04 13473   0.108E-01
   1 F= -.12308761E+04 E0= -.12308414E+04  d E =-.693187E-01
```

VASP's list of core levels for the supercell without the hole has it at -514.4373 eV, and that run has its Fermi level at 6.1994 eV. So the hole adds (-1230.841) − (-1105.301) + (-514.437) − (6.199) = -646.178 eV to the level's depth.

The hole in Re1 gave nothing, since the electrons didn't settle.

| Site | Depth (eV) | Hole taken from | What it adds (eV) | Sum (eV) |
| --- | --- | --- | --- | --- |
| O1 | 520.544 | O1 | -646.178 | -125.634 |

## SiO2, a competing phase

Within 0.02 Å its space group is P3221, and its cell of 9 atoms has these vectors in Å, which fix x, y and z: a₁ = (4.8643, 0.0000, 0.0000); a₂ = (-2.4322, 4.2126, 0.0000); a₃ = (0.0000, 0.0000, 5.3741). Each atom's number in VASP's tables for this cell (a supercell has its own), its site and its fractional coordinates are:

```
  1 O1    0.13230 0.72212 0.55596
  2 O1    0.58982 0.86770 0.88929
  3 O1    0.27788 0.41018 0.22262
  4 O1    0.41018 0.27788 0.77738
  5 O1    0.86770 0.58982 0.11071
  6 O1    0.72212 0.13230 0.44404
  7 Si1   0.00000 0.46365 0.33333
  8 Si1   0.53634 0.53634 0.00000
  9 Si1   0.46366 0.00000 0.66667
```

| Site | Atoms in the cell | Neighbours (within 1.2 times either atom's nearest, as they are or scaled by covalent radii, with no atom but hydrogen between; a cation among anions lists only those) |
| --- | --- | --- |
| O1 | 6 | 2 Si at 1.61–1.62 Å |
| Si1 | 3 | 4 O at 1.61–1.62 Å |

The ground state in r²SCAN, on a 6×6×4 mesh, where the highest filled level is at 1.2882 and the lowest empty one at 7.9836 eV. Its core levels, by atom, are:

```
       N       E                     dE             d eps       ncg     rms          rms(c)
DAV:   8    -0.895258609476E+02    0.43514E-06   -0.93999E-07  1456   0.906E-03
   1 F= -.89525861E+02 E0= -.89525861E+02  d E =-.462973E-11

the core state eigenenergies are
   1-  1s   -515.0459
   2-  1s   -515.0460
   3-  1s   -515.0460
   4-  1s   -515.0460
   5-  1s   -515.0460
   6-  1s   -515.0459
   7-  1s  -1804.1656  2s   -138.6570  2p    -94.3227
   8-  1s  -1804.1656  2s   -138.6570  2p    -94.3228
   9-  1s  -1804.1656  2s   -138.6570  2p    -94.3228
```

The ground state in LAK, on a 6×6×4 mesh, where the highest filled level is at 1.3321 and the lowest empty one at 7.9824 eV. Its core levels, by atom, are:

```
       N       E                     dE             d eps       ncg     rms          rms(c)
DAV:   9    -0.686551667607E+02   -0.47121E-06   -0.51598E-07  1472   0.126E-02
   1 F= -.68655167E+02 E0= -.68655167E+02  d E =-.558302E-29

the core state eigenenergies are
   1-  1s   -515.7466
   2-  1s   -515.7436
   3-  1s   -515.7442
   4-  1s   -515.7442
   5-  1s   -515.7436
   6-  1s   -515.7466
   7-  1s  -1807.1621  2s   -140.8322  2p    -96.1404
   8-  1s  -1807.1622  2s   -140.8322  2p    -96.1404
   9-  1s  -1807.1621  2s   -140.8322  2p    -96.1404
```

A level's depth is the highest filled level less its own energy:

| Site | Shell | Depth in r²SCAN (eV) | Depth in LAK (eV) |
| --- | --- | --- | --- |
| O1 | 1s | 516.334 | 517.077 |
| Si1 | 2p | 95.611 | 97.472 |

Its holes are made in a supercell of 54 atoms, in which a hole's images lie at least 8.4 Å away. The electron leaves the cell, whose charge a uniform background cancels.

The charge's images are screened by the electrons' permittivity, which r²SCAN gives, for independent particles and at zero frequency, as:

```
  frequency dependent      REAL DIELECTRIC FUNCTION (independent particle, no local field effects) density-density
     E(ev)        X           Y           Z
  ------------------------------------------------
    0.000000    2.435805    2.435805    2.448382
```

Only the diagonal is shown and used.

With it, Ewald's sum for a point charge in this supercell gives 0.936 eV, which the images have taken off the hole's energy and is added back.

A hole in O1's 1s shell, on a 3×3×2 mesh. The settings with the hole are below, and then the last cycles without it and with it.

```
ENCUT = 450
LREAL = Auto
NBANDS = 153
ISMEAR = 0
SIGMA = 0.03
METAGGA = R2SCAN
ICORELEVEL = 2
CLNT = 1
CLN = 1
CLL = 0
CLZ = 1
NELECT = 288.0

       N       E                     dE             d eps       ncg     rms          rms(c)
DAV:   5    -0.536676077481E+03    0.66545E-03   -0.10324E-02  3432   0.298E-01    0.632E-02
DAV:   6    -0.536676068309E+03    0.91720E-05   -0.30717E-04  2624   0.668E-02
   1 F= -.53667607E+03 E0= -.53667607E+03  d E =-.105778E-18
the core state eigenenergies are
   1-  1s   -515.5943

       N       E                     dE             d eps       ncg     rms          rms(c)
DAV:  13    -0.665235457273E+03    0.16411E-04   -0.89435E-04  3272   0.118E-01    0.125E-01
DAV:  14    -0.665235455934E+03    0.13386E-05   -0.19564E-04  2400   0.867E-02
   1 F= -.66523546E+03 E0= -.66523546E+03  d E =-.109761E-22
```

VASP's list of core levels for the supercell without the hole has it at -515.5943 eV. So the hole adds (-665.235) − (-536.676) + (-515.594) + 0.936 = -643.217 eV to the level's depth.

A hole in Si1's 2p shell, on a 3×3×2 mesh. The settings with the hole are below, and then the last cycles without it and with it.

```
ENCUT = 450
LREAL = Auto
NBANDS = 153
ISMEAR = 0
SIGMA = 0.03
METAGGA = R2SCAN
ICORELEVEL = 2
CLNT = 2
CLN = 2
CLL = 1
CLZ = 1
NELECT = 288.0

       N       E                     dE             d eps       ncg     rms          rms(c)
DAV:   5    -0.536660102449E+03    0.34225E-03   -0.62267E-03  3309   0.219E-01    0.608E-02
DAV:   6    -0.536660130366E+03   -0.27917E-04   -0.27201E-04  3306   0.517E-02
   1 F= -.53666013E+03 E0= -.53666013E+03  d E =-.604051E-22
the core state eigenenergies are
  37-  1s  -1804.6211  2s   -139.1130  2p    -94.7787

       N       E                     dE             d eps       ncg     rms          rms(c)
DAV:  13    -0.554926937609E+03   -0.13866E-03   -0.35080E-03  3429   0.203E-01    0.993E-02
DAV:  14    -0.554926894434E+03    0.43175E-04   -0.38678E-04  3035   0.645E-02
   1 F= -.55492689E+03 E0= -.55492689E+03  d E =-.104876E-25
```

VASP's list of core levels for the supercell without the hole has it at -94.7787 eV. So the hole adds (-554.927) − (-536.660) + (-94.779) + 0.936 = -112.109 eV to the level's depth.

| Site | Depth (eV) | Hole taken from | What it adds (eV) | Sum (eV) |
| --- | --- | --- | --- | --- |
| O1 | 516.334 | O1 | -643.217 | -126.883 |
| Si1 | 95.611 | Si1 | -112.109 | -16.498 |

## TiO2, a competing phase

Within 0.02 Å its space group is Pbcn, and its cell of 12 atoms has these vectors in Å, which fix x, y and z: a₁ = (-4.5346, 0.0000, 0.0000); a₂ = (0.0000, 0.0000, -4.8853); a₃ = (0.0000, -5.4972, 0.0000). Each atom's number in VASP's tables for this cell (a supercell has its own), its site and its fractional coordinates are:

```
  1 O1    0.27076 0.91925 0.38249
  2 O1    0.77076 0.08075 0.11751
  3 O1    0.22924 0.41924 0.11751
  4 O1    0.72924 0.58075 0.38249
  5 O1    0.27076 0.41924 0.61751
  6 O1    0.77076 0.58075 0.88249
  7 O1    0.22924 0.91925 0.88249
  8 O1    0.72924 0.08075 0.61751
  9 Ti1   0.50000 0.25000 0.32445
 10 Ti1   0.00000 0.75000 0.17555
 11 Ti1   0.50000 0.75000 0.67555
 12 Ti1   0.00000 0.25000 0.82445
```

| Site | Atoms in the cell | Neighbours (within 1.2 times either atom's nearest, as they are or scaled by covalent radii, with no atom but hydrogen between; a cation among anions lists only those) |
| --- | --- | --- |
| O1 | 8 | 3 Ti at 1.87–2.09 Å |
| Ti1 | 4 | 6 O at 1.87–2.09 Å |

The ground state in r²SCAN, on a 5×5×4 mesh, where the highest filled level is at 5.1360 and the lowest empty one at 8.2228 eV. Its core levels, by atom, are:

```
       N       E                     dE             d eps       ncg     rms          rms(c)
DAV:   8    -0.148838467559E+03    0.20980E-06   -0.86290E-06  3216   0.365E-02
   1 F= -.14883847E+03 E0= -.14883847E+03  d E =-.134516E-20

the core state eigenenergies are
   1-  1s   -511.7525
   2-  1s   -511.7525
   3-  1s   -511.7525
   4-  1s   -511.7525
   5-  1s   -511.7525
   6-  1s   -511.7525
   7-  1s   -511.7525
   8-  1s   -511.7525
   9-  1s  -4902.7028  2s   -540.4896  2p   -448.3447
  10-  1s  -4902.7028  2s   -540.4896  2p   -448.3447
  11-  1s  -4902.7028  2s   -540.4896  2p   -448.3447
  12-  1s  -4902.7028  2s   -540.4896  2p   -448.3447
```

The ground state in LAK, on a 5×5×4 mesh, where the highest filled level is at 5.3357 and the lowest empty one at 8.5530 eV. Its core levels, by atom, are:

```
       N       E                     dE             d eps       ncg     rms          rms(c)
DAV:   9    -0.925575570983E+02   -0.10467E-05   -0.47406E-06  2944   0.306E-02
   1 F= -.92557557E+02 E0= -.92557557E+02  d E =-.216227E-22

the core state eigenenergies are
   1-  1s   -512.1713
   2-  1s   -512.1713
   3-  1s   -512.1713
   4-  1s   -512.1713
   5-  1s   -512.1713
   6-  1s   -512.1713
   7-  1s   -512.1713
   8-  1s   -512.1713
   9-  1s  -4910.8141  2s   -544.2315  2p   -452.4317
  10-  1s  -4910.8141  2s   -544.2315  2p   -452.4317
  11-  1s  -4910.8141  2s   -544.2315  2p   -452.4317
  12-  1s  -4910.8141  2s   -544.2315  2p   -452.4317
```

A level's depth is the highest filled level less its own energy:

| Site | Shell | Depth in r²SCAN (eV) | Depth in LAK (eV) |
| --- | --- | --- | --- |
| O1 | 1s | 516.889 | 517.507 |
| Ti1 | 2p | 453.481 | 457.767 |

Its holes are made in a supercell of 48 atoms, in which a hole's images lie at least 8.6 Å away. The electron leaves the cell, whose charge a uniform background cancels.

The charge's images are screened by the electrons' permittivity, which r²SCAN gives, for independent particles and at zero frequency, as:

```
  frequency dependent      REAL DIELECTRIC FUNCTION (independent particle, no local field effects) density-density
     E(ev)        X           Y           Z          XY          YZ          ZX
  --------------------------------------------------------------------------------------------------------------
    0.000000    7.266365    6.185347    6.934157    0.000000    0.000000    0.000000
```

With it, Ewald's sum for a point charge in this supercell gives 0.390 eV, which the images have taken off the hole's energy and is added back.

A hole in O1's 1s shell, on a 3×3×3 mesh. The settings with the hole are below, and then the last cycles without it and with it.

```
ENCUT = 450
LREAL = Auto
NBANDS = 184
ISMEAR = 0
SIGMA = 0.03
METAGGA = R2SCAN
ICORELEVEL = 2
CLNT = 1
CLN = 1
CLL = 0
CLZ = 1
NELECT = 352.0

       N       E                     dE             d eps       ncg     rms          rms(c)
DAV:   7    -0.556821389288E+03    0.21070E-03   -0.15461E-03  6704   0.146E-01    0.507E-02
DAV:   8    -0.556821372543E+03    0.16745E-04   -0.44630E-04  5104   0.740E-02
   1 F= -.55682137E+03 E0= -.55682137E+03  d E =-.265907E-28
the core state eigenenergies are
   1-  1s   -513.9995

       N       E                     dE             d eps       ncg     rms          rms(c)
DAV:  14    -0.688791543243E+03   -0.66118E-04   -0.12521E-03  6088   0.932E-02    0.496E-02
DAV:  15    -0.688791515590E+03    0.27654E-04   -0.19458E-04  3968   0.588E-02
   1 F= -.68879152E+03 E0= -.68879152E+03  d E =-.906942E-20
```

VASP's list of core levels for the supercell without the hole has it at -513.9995 eV. So the hole adds (-688.792) − (-556.821) + (-514.000) + 0.390 = -645.580 eV to the level's depth.

A hole in Ti1's 2p shell, on a 3×3×3 mesh. The settings with the hole are below, and then the last cycles without it and with it.

```
ENCUT = 450
LREAL = Auto
NBANDS = 185
ISMEAR = 0
SIGMA = 0.03
NELECT = 354.0
METAGGA = R2SCAN
ICORELEVEL = 2
CLNT = 2
CLN = 2
CLL = 1
CLZ = 1

       N       E                     dE             d eps       ncg     rms          rms(c)
DAV:   9    -0.559226915746E+03    0.67354E-04   -0.44510E-04  4320   0.939E-02    0.285E-02
DAV:  10    -0.559226902400E+03    0.13346E-04   -0.78828E-05  2232   0.545E-02
   1 F= -.55922690E+03 E0= -.55922690E+03  d E =-.145866E-30
the core state eigenenergies are
  33-  1s  -4904.6834  2s   -542.4946  2p   -450.3468

       N       E                     dE             d eps       ncg     rms          rms(c)
DAV:  14    -0.805049106581E+03    0.58008E-04   -0.17111E-03  4984   0.133E-01    0.435E-02
DAV:  15    -0.805049105121E+03    0.14598E-05   -0.15834E-04  2696   0.654E-02
   1 F= -.80504911E+03 E0= -.80504911E+03  d E =-.238668E-16
```

VASP's list of core levels for the supercell without the hole has it at -450.3468 eV. So the hole adds (-805.049) − (-559.227) + (-450.347) + 0.390 = -695.779 eV to the level's depth.

| Site | Depth (eV) | Hole taken from | What it adds (eV) | Sum (eV) |
| --- | --- | --- | --- | --- |
| O1 | 516.889 | O1 | -645.580 | -128.692 |
| Ti1 | 453.481 | Ti1 | -695.779 | -242.299 |

## Shifts

The mean of O's sums in ReO2, weighted by atoms, is -125.634 eV. So O1's line lies at -126.152 − (-125.634) = -0.52 eV from it. The column without the hole is the same difference of the depths alone, and the error bar is how much that changes in LAK.

| Element | Reference | Mean of its sums (eV) |
| --- | --- | --- |
| O | ReO2 | -125.634 |
| Si | SiO2 | -16.498 |
| Ti | TiO2 | -242.299 |
| Re | S1 itself, for want of another | -243.209 |

| Line | Phase | Site | Atoms | Reference | Shift (eV) | That shell's level, without the hole (eV) | Own hole |
| --- | --- | --- | --- | --- | --- | --- | --- |
| O 1s | S1 | O1 | 6 | ReO2 | -0.52 ± 0.05 | -0.73 | yes |
| O 1s | S1 | O2 | 6 | ReO2 | -0.25 ± 0.05 | -0.77 | yes |
| O 1s | S1 | O3 | 6 | ReO2 | -0.20 ± 0.05 | -0.72 | no |
| O 1s | SiO2 | O1 | 6 | ReO2 | -1.25 ± 0.05 | -4.21 | yes |
| O 1s | TiO2 | O1 | 8 | ReO2 | -3.06 ± 0.07 | -3.66 | yes |
| Si 2p | S1 | Si1 | 2 | SiO2 | +1.86 ± 0.02 | +3.53 | yes |
| Ti 2p | S1 | Ti1 | 1 | TiO2 | +0.86 ± 0.11 | +2.03 | yes |
| Re 4f | S1 | Re1 | 2 | S1's own mean | +0.02 ± <0.01 | +0.02 | no |
| Re 4f | S1 | Re2 | 4 | S1's own mean | -0.01 ± <0.01 | -0.01 | yes |

Where a hole closes the gap in one of two crystals that are compared, that crystal's correction for images is added to the ± of that line's shifts and spacings, and where it does in both, the difference between their corrections is.

The spacing of two elements' lines needs no valence top, and no correction for images while both holes stay compact, so its change from a competing phase is the surer mark. Its error bar is how much the same change, taken from the depths alone, differs in LAK.

| Lines | Phase | Competing phase | Difference of the mean sums (eV) | The same in the competing phase (eV) | Change (eV) |
| --- | --- | --- | --- | --- | --- |
| Si 2p − O 1s | S1 | SiO2 | 111.322 | 110.385 | +0.94 ± 0.09 |
| Ti 2p − O 1s | S1 | TiO2 | -115.483 | -113.607 | -1.88 ± 0.06 |

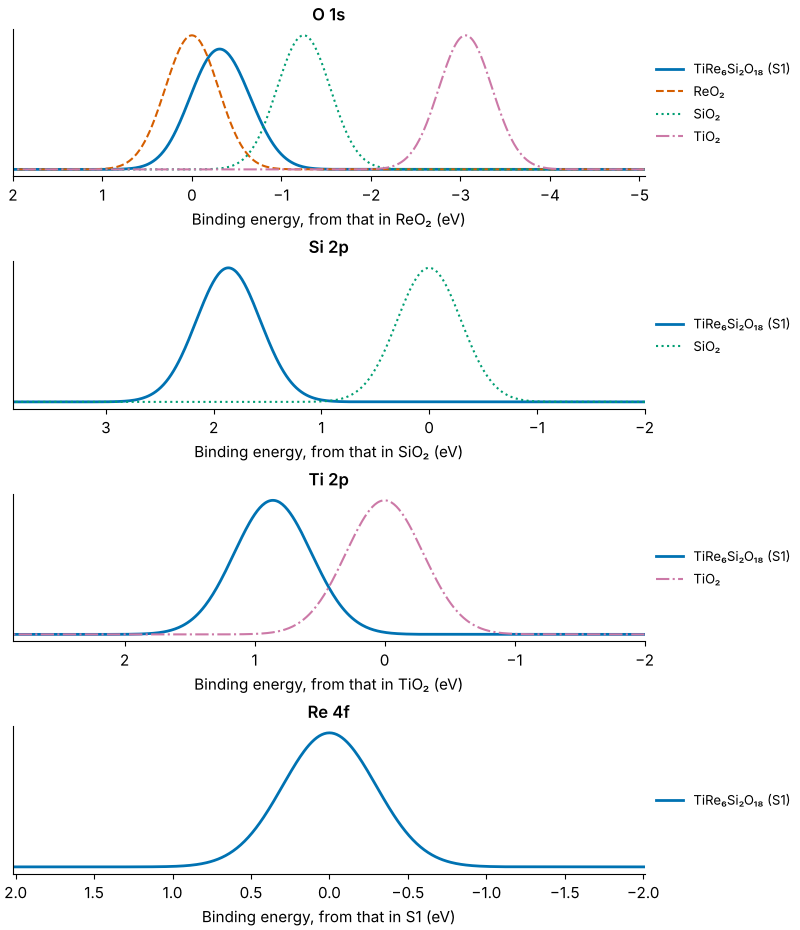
The core-level photoemission lines of TiRe6Si2O18 (S1) and of its competing phases, with a core hole, in r²SCAN. Each crystal's energies are counted from its own valence top, or Fermi level if it has no gap, so unless both are metals, an offset between two crystals' lines includes the difference between those zeros. Each panel's zero is the mean line of the phase that its axis names. No competing phase is drawn for Re. Lines are drawn 0.7 eV wide, without spin–orbit partners or satellites.

## Wall times

Each is the whole time from the start to the converged result. Like runs can differ several times over from one machine to another.

```
VASP, r²SCAN, core levels, TiRe6Si2O18 (S1), 27 atoms, 500 eV, 6×6×2 k-points: 3.3 min on 16 virtual CPU cores (AMD EPYC)
VASP, LAK, core levels, TiRe6Si2O18 (S1), 27 atoms, 500 eV, 6×6×2 k-points: 22.6 min on 16 virtual CPU cores (AMD EPYC)
VASP, r²SCAN, permittivity, TiRe6Si2O18 (S1), 27 atoms, 450 eV, 8×8×3 k-points: 5.2 min on 16 virtual CPU cores (Intel(R) Xeon(R) Processor @ 2.80GHz)
VASP, r²SCAN, ground state, a hole in O1's 1s and its K edge, TiRe6Si2O18 (S1), 108 atoms, 450 eV, 3×3×2 k-points, then 928 bands on 4×3×2: 63.5 min on 16 virtual CPU cores (AMD EPYC)
VASP, r²SCAN, ground state, a hole in O2's 1s and its K edge, TiRe6Si2O18 (S1), 108 atoms, 450 eV, 3×3×2 k-points, then 928 bands on 4×3×2: 63.2 min on 16 virtual CPU cores (AMD EPYC)
VASP, r²SCAN, ground state and a hole in Si1's 2p, TiRe6Si2O18 (S1), 108 atoms, 450 eV, 3×3×2 k-points: 26.8 min on 16 virtual CPU cores (Intel(R) Xeon(R) Processor @ 2.80GHz)
VASP, r²SCAN, ground state and a hole in Ti1's 2p, TiRe6Si2O18 (S1), 108 atoms, 450 eV, 3×3×2 k-points: 53.2 min on 16 virtual CPU cores (Intel(R) Xeon(R) Processor)
VASP, r²SCAN, ground state and a hole in Re2's 4f, TiRe6Si2O18 (S1), 108 atoms, 450 eV, 3×3×2 k-points: 128.1 min on 16 virtual CPU cores (AMD EPYC)
VASP, r²SCAN, core levels, ReO2, 12 atoms, 500 eV, 7×7×6 k-points: 1.4 min on 16 virtual CPU cores (AMD EPYC)
VASP, LAK, core levels, ReO2, 12 atoms, 500 eV, 7×7×6 k-points: 2.0 min on 16 virtual CPU cores (AMD EPYC)
VASP, r²SCAN, ground state, a hole in O1's 1s and its K edge, ReO2, 48 atoms, 450 eV, 5×4×5 k-points, then 480 bands on 6×5×5: 35.9 min on 60 virtual CPU cores (Intel(R) Xeon(R) Processor)
VASP, r²SCAN, core levels, SiO2, 9 atoms, 500 eV, 6×6×4 k-points: 0.32 min on 16 virtual CPU cores (Intel(R) Xeon(R) Processor)
VASP, LAK, core levels, SiO2, 9 atoms, 500 eV, 6×6×4 k-points: 0.50 min on 16 virtual CPU cores (AMD EPYC)
VASP, r²SCAN, permittivity, SiO2, 9 atoms, 450 eV, 5×5×4 k-points: 0.90 min on 16 virtual CPU cores (AMD EPYC)
VASP, r²SCAN, ground state, a hole in O1's 1s and its K edge, SiO2, 54 atoms, 450 eV, 3×3×2 k-points, then 528 bands on 4×4×3: 20.9 min on 16 virtual CPU cores (Intel(R) Xeon(R) Processor @ 2.80GHz)
VASP, r²SCAN, ground state and a hole in Si1's 2p, SiO2, 54 atoms, 450 eV, 3×3×2 k-points: 8.0 min on 16 virtual CPU cores (AMD EPYC)
VASP, r²SCAN, core levels, TiO2, 12 atoms, 500 eV, 5×5×4 k-points: 0.82 min on 16 virtual CPU cores (AMD EPYC)
VASP, LAK, core levels, TiO2, 12 atoms, 500 eV, 5×5×4 k-points: 1.2 min on 16 virtual CPU cores (Intel(R) Xeon(R) Processor @ 2.80GHz)
VASP, r²SCAN, permittivity, TiO2, 12 atoms, 450 eV, 5×4×4 k-points: 0.85 min on 16 virtual CPU cores (AMD EPYC)
VASP, r²SCAN, ground state, a hole in O1's 1s and its K edge, TiO2, 48 atoms, 450 eV, 3×3×3 k-points, then 464 bands on 4×4×4: 17.4 min on 16 virtual CPU cores (AMD EPYC)
VASP, r²SCAN, ground state and a hole in Ti1's 2p, TiO2, 48 atoms, 450 eV, 3×3×3 k-points: 8.2 min on 16 virtual CPU cores (AMD EPYC)
```

Further known sources of error: the choice of spin order or orbital filling.
